# Inelastic neutron scattering: Ba5Eu2Se4O16, polymorph S11

The nominal charges in Ba5Eu2Se4O16 are Ba +2, Eu +3, Se +4 and O -2.

The phonons here are calculated in the learned interatomic potential that was used for the structure search.

A neutron that creates a phonon loses that phonon's energy, so the scattering at each momentum transfer Q maps the spectrum. For one mode of angular frequency ω and eigenvector e, the strength is |Σ b·exp(−Q·U·Q/2)·(Q·e)/√m|²·(n + 1)·ħ/(2ω). Σ runs over the primitive cell's N atoms, b is the natural element's coherent scattering length in pymatgen's table, U the atom's mean square displacement, m its mass and n the mode's occupation. The dynamical matrix is taken at Q with the atoms' positions in its phases, so e already holds the phase factor through which the atoms interfere. S(Q, E) is the sum of the strengths in an energy bin, averaged over the directions of Q, and divided by N and by the bin's width. Modes under 0.1 THz are left out.

## Polymorph S11

The phonons are the learned potential's, from a supercell of 2106 atoms. In each of 40 shells of Q, 0.25 1/Å thick, 100 vectors were drawn at random. The table gives S(Q, E) in thousandths of fm² per meV and atom, averaged over ranges of Q in 1/Å. Empty rows are skipped. Below the optical modes the scattering comes from few of the vectors, and is the least sure. Warming fills the low modes, but its thermal factor also weakens every one-phonon line, so the warm spectrum can lie under the cold one at high energies.

| Energy (meV) | 20 K, Q 0 to 2 | 20 K, Q 2 to 4 | 20 K, Q 4 to 6 | 20 K, Q 6 to 8 | 20 K, Q 8 to 10 | 300 K, Q 2 to 10 |
| --- | --- | --- | --- | --- | --- | --- |
| 0.0 to 2.6 | 1.3 | 4.8 | 18.9 | 30.9 | 47.8 | 150.1 |
| 2.6 to 5.2 | 2.4 | 28.9 | 86.6 | 134.2 | 200.7 | 374.9 |
| 5.2 to 7.9 | 3.4 | 33.1 | 95.0 | 154.5 | 232.3 | 303.4 |
| 7.9 to 10.5 | 3.5 | 31.4 | 91.5 | 146.9 | 226.7 | 228.0 |
| 10.5 to 13.1 | 4.5 | 32.8 | 103.1 | 164.4 | 244.2 | 204.8 |
| 13.1 to 15.7 | 4.5 | 30.7 | 85.9 | 145.8 | 205.7 | 155.2 |
| 15.7 to 18.3 | 4.8 | 34.5 | 91.8 | 152.8 | 228.4 | 142.0 |
| 18.3 to 20.9 | 4.0 | 29.4 | 75.8 | 127.2 | 181.4 | 106.1 |
| 20.9 to 23.6 | 2.7 | 22.8 | 55.7 | 99.9 | 140.1 | 73.6 |
| 23.6 to 26.2 | 2.9 | 26.0 | 66.7 | 109.9 | 155.7 | 76.7 |
| 26.2 to 28.8 | 2.0 | 15.8 | 41.3 | 71.5 | 104.6 | 49.7 |
| 28.8 to 31.4 | 1.7 | 13.0 | 31.6 | 58.2 | 87.4 | 37.6 |
| 31.4 to 34.0 | 1.0 | 7.2 | 17.0 | 29.8 | 44.0 | 18.8 |
| 34.0 to 36.6 | 0.6 | 4.7 | 10.1 | 19.7 | 27.9 | 12.1 |
| 36.6 to 39.3 | 0.6 | 3.8 | 9.9 | 18.1 | 24.7 | 10.9 |
| 39.3 to 41.9 | 0.5 | 2.7 | 7.3 | 12.8 | 17.3 | 7.7 |
| 41.9 to 44.5 | 0.3 | 1.4 | 4.3 | 6.2 | 9.0 | 3.9 |
| 44.5 to 47.1 | 1.3 | 7.2 | 20.1 | 37.1 | 51.7 | 17.8 |
| 47.1 to 49.7 | 3.3 | 18.4 | 47.9 | 83.7 | 119.4 | 42.3 |
| 49.7 to 52.3 | 1.5 | 8.5 | 21.7 | 38.6 | 52.2 | 19.1 |
| 52.3 to 55.0 | 0.0 | 0.3 | 0.9 | 1.1 | 1.9 | 0.7 |
| 55.0 to 57.6 | 1.6 | 9.8 | 24.9 | 41.9 | 65.5 | 20.7 |
| 57.6 to 60.2 | 0.3 | 1.7 | 4.0 | 7.1 | 10.1 | 3.3 |
| 60.2 to 62.8 | 0.1 | 0.4 | 0.9 | 1.4 | 2.5 | 0.9 |
| 62.8 to 65.4 | 0.2 | 0.9 | 1.7 | 3.1 | 5.7 | 2.1 |
| 65.4 to 68.1 | 0.2 | 1.1 | 2.9 | 5.6 | 7.5 | 3.2 |
| 68.1 to 70.7 | 0.2 | 1.5 | 3.6 | 5.5 | 9.0 | 3.7 |
| 70.7 to 73.3 | 0.2 | 0.9 | 2.8 | 4.9 | 6.3 | 2.8 |
| 73.3 to 75.9 | 0.0 | 0.3 | 0.8 | 0.9 | 1.5 | 0.7 |
| 89.0 to 91.6 | 0.5 | 4.0 | 8.7 | 17.4 | 24.2 | 8.2 |
| 91.6 to 94.2 | 0.7 | 5.5 | 12.7 | 22.8 | 31.9 | 11.0 |
| 94.2 to 96.8 | 0.5 | 4.6 | 9.2 | 18.3 | 25.7 | 8.4 |
| 96.8 to 99.5 | 0.2 | 1.8 | 4.1 | 8.5 | 10.5 | 3.7 |
| 99.5 to 102.1 | 0.2 | 0.7 | 1.8 | 3.7 | 5.5 | 1.7 |
| 102.1 to 104.7 | 1.2 | 4.7 | 10.5 | 21.2 | 30.3 | 9.5 |
| 104.7 to 107.3 | 0.3 | 1.5 | 3.2 | 6.1 | 9.0 | 2.8 |

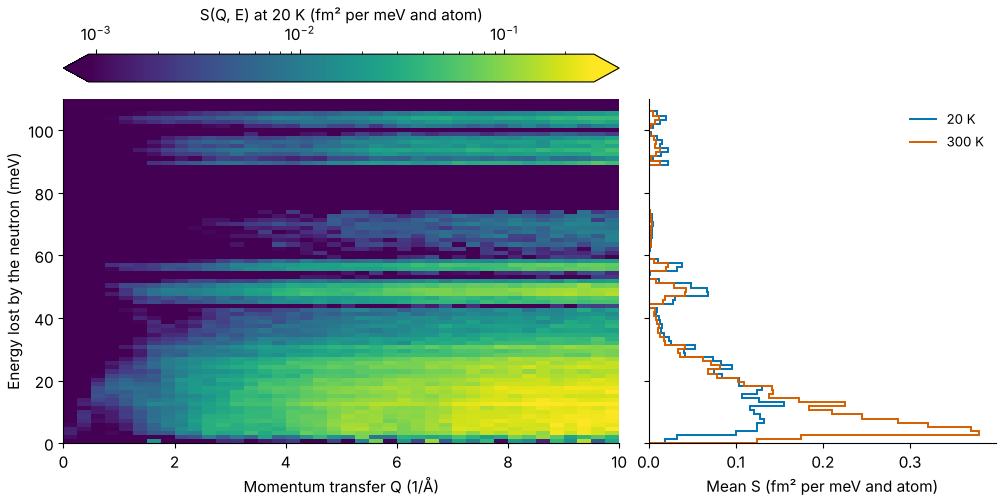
The coherent one-phonon scattering by a powder of S11 at 20 K (left, on a logarithmic scale), and its mean over Q from 2 to 10 1/Å at two temperatures (right). The speckle comes from sampling 100 vectors in each shell of Q.

These are the peaks of the mean spectrum at 20 K. A peak is a bin, 1.31 meV wide, that stands over three combined standard errors above the dip between it and any higher one. The search starts after the first bin that lies wholly above 0.1 THz, and at most the ten highest are listed.

| Energy (meV) | THz | S (fm² per meV and atom) | Standard error of S over ten batches of directions |
| --- | --- | --- | --- |
| 7.2 | 1.74 | 0.1324 | ±0.0018 |
| 12.4 | 3.01 | 0.1554 | ±0.0030 |
| 17.7 | 4.27 | 0.1298 | ±0.0023 |
| 24.2 | 5.85 | 0.0957 | ±0.0009 |
| 30.8 | 7.44 | 0.0539 | ±0.0012 |
| 47.8 | 11.55 | 0.0680 | ±0.0014 |
| 56.9 | 13.77 | 0.0381 | ±0.0006 |
| 89.6 | 21.68 | 0.0218 | ±0.0004 |
| 93.6 | 22.63 | 0.0221 | ±0.0004 |
| 104.0 | 25.16 | 0.0205 | ±0.0004 |

## Limits

As a test, six supercells were drawn from the harmonic phonons' own distribution of displacements, with zero-point motion. This is the rms force that the harmonic constants miss in them, as a share of the whole, at the first of 100, 300 and 600 K where it passes 40%. The test's supercell is smaller than the phonons', and has harmonic constants of its own. A large share need not shift an element's mean frequency much.

| T (K) | All atoms of S11 | O | Se | Ba | Eu |
| --- | --- | --- | --- | --- | --- |
| 600 | 45% | 49% | 38% | 55% | 33% |

The bars cover the sampling alone. Incoherent scattering, absorption, scattering by several phonons and the modes' widths are left out, as is which Q and E an instrument can reach. With the force constants interpolated between the supercell's own wave vectors, S11 has imaginary modes down to 0.13i THz, which are left out of any sum that meets them. At q = (0, 1/8, 0) in the conventional cell's reciprocal axes, interpolation gives 0.13i THz, and a supercell that holds that wave vector gives 0.25 THz. So that mode is an artefact of the interpolation. In S11 45% of the rms force at 600 K isn't harmonic, so its values at that temperature and above are rough. No separate long-range electric term is added to the phonons, so the splitting of longitudinal from transverse optical modes is missing at Γ and rough near it. Neutrons are strongly absorbed by natural Eu, and that absorption is left out. The potential has no spins, and magnetic scattering is left out. The scattering length of Eu is complex and depends on energy, and one real number is used for it.
